# Thermoelectric transport: Ag4B2OF8, polymorph S1

The bands are VASP's, in r²SCAN, with a Hubbard U where the polymorph has one.

The nominal charges in Ag4B2OF8 are Ag +1, B +3, O -2 and F -1.

## Thermoelectric transport in Ag4B2OF8 (S1)

The values are those of state S1, which stands for the polymorph. The bands, and any rates of scattering, are those of the calculation of the carriers.

### From the bands alone

The Seebeck coefficient S is the mean entropy that a carrier takes with it, over its charge. It depends on how the time between collisions changes with energy, and not on its size, so with few carriers, all of one kind, the bands nearly settle it. Rigid bands are filled to each doping. Two simple models show how much it hangs on the scattering: one time for all carriers, and a rate in proportion to the density of states, as sound waves give. σ/τ is the conductivity for each second of that one time. A mean S is tr(σS)/tr σ, in which each direction counts by its conductivity, so off-diagonal terms can put it outside the three entries shown. The second model's rate can turn the sign of S, which is that model's doing and no prediction. Where heat excites about as many carriers as the doping gives, electrons and holes cancel in S, which then hangs on the gap and on the ratio of their times.

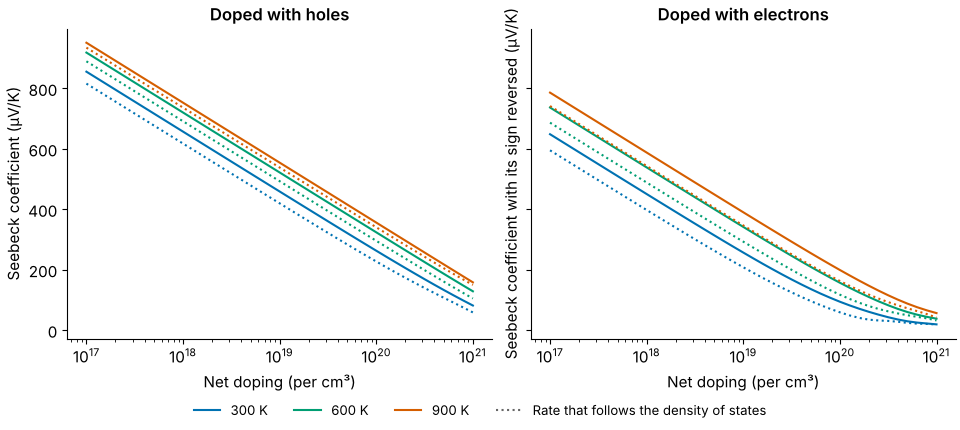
The Seebeck coefficient of Ag4B2OF8 (S1) from its bands alone, for grains side by side. Solid lines give every carrier the same time between collisions, and dotted ones a rate of scattering in proportion to the density of states.

With holes, BoltzTraP2's sums give the following, with S in μV/K:

| T (K) | Net doping per cm³ | Fermi level into the band (eV) | S xx | S yy | S zz | Mean S | Mean S in the second model | σ/τ (S/(m s)) |
| --- | --- | --- | --- | --- | --- | --- | --- | --- |
| 300 | 10¹⁷ | −0.200 | +864 | +846 | +926 | +856 | +816 | 1.03×10¹⁵ |
| 300 | 3×10¹⁷ | −0.172 | +770 | +752 | +832 | +761 | +721 | 3.09×10¹⁵ |
| 300 | 10¹⁸ | −0.141 | +666 | +648 | +728 | +657 | +618 | 1.03×10¹⁶ |
| 300 | 3×10¹⁸ | −0.112 | +571 | +553 | +633 | +563 | +523 | 3.09×10¹⁶ |
| 300 | 10¹⁹ | −0.081 | +468 | +450 | +529 | +459 | +420 | 1.03×10¹⁷ |
| 300 | 3×10¹⁹ | −0.051 | +373 | +356 | +433 | +365 | +326 | 3.07×10¹⁷ |
| 300 | 10²⁰ | −0.017 | +270 | +255 | +327 | +263 | +227 | 1.01×10¹⁸ |
| 300 | 3×10²⁰ | +0.019 | +177 | +168 | +226 | +173 | +143 | 2.92×10¹⁸ |
| 300 | 10²¹ | +0.080 | +74 | +90 | +122 | +82 | +59 | 8.54×10¹⁸ |
| 600 | 10¹⁷ | −0.452 | +913 | +925 | +972 | +919 | +890 | 7.98×10¹⁴ |
| 600 | 3×10¹⁷ | −0.395 | +818 | +830 | +877 | +824 | +795 | 2.39×10¹⁵ |
| 600 | 10¹⁸ | −0.333 | +714 | +727 | +773 | +720 | +691 | 7.98×10¹⁵ |
| 600 | 3×10¹⁸ | −0.276 | +620 | +632 | +679 | +626 | +597 | 2.39×10¹⁶ |
| 600 | 10¹⁹ | −0.214 | +516 | +528 | +575 | +522 | +493 | 7.96×10¹⁶ |
| 600 | 3×10¹⁹ | −0.156 | +421 | +434 | +480 | +427 | +399 | 2.38×10¹⁷ |
| 600 | 10²⁰ | −0.092 | +317 | +331 | +375 | +324 | +296 | 7.84×10¹⁷ |
| 600 | 3×10²⁰ | −0.029 | +221 | +239 | +279 | +230 | +203 | 2.27×10¹⁸ |
| 600 | 10²¹ | +0.054 | +115 | +142 | +172 | +129 | +105 | 6.64×10¹⁸ |
| 900 | 10¹⁷ | −0.724 | +944 | +959 | +989 | +951 | +935 | 6.17×10¹⁴ |
| 900 | 3×10¹⁷ | −0.638 | +849 | +864 | +894 | +857 | +840 | 1.85×10¹⁵ |
| 900 | 10¹⁸ | −0.545 | +745 | +761 | +791 | +753 | +737 | 6.17×10¹⁵ |
| 900 | 3×10¹⁸ | −0.460 | +650 | +666 | +696 | +658 | +642 | 1.85×10¹⁶ |
| 900 | 10¹⁹ | −0.366 | +547 | +562 | +592 | +555 | +538 | 6.16×10¹⁶ |
| 900 | 3×10¹⁹ | −0.280 | +452 | +468 | +497 | +460 | +444 | 1.84×10¹⁷ |
| 900 | 10²⁰ | −0.185 | +348 | +364 | +393 | +356 | +341 | 6.07×10¹⁷ |
| 900 | 3×10²⁰ | −0.095 | +253 | +270 | +297 | +262 | +247 | 1.77×10¹⁸ |
| 900 | 10²¹ | +0.016 | +149 | +167 | +189 | +158 | +150 | 5.26×10¹⁸ |

With four different tenths of the k-points left out of the fit, the mean S at 300 K and 10¹⁹ holes per cm³ is +459.9, +459.1, +459.2 and +459.5.

With electrons, BoltzTraP2's sums give the following, with S in μV/K:

| T (K) | Net doping per cm³ | Fermi level into the band (eV) | S xx | S yy | S zz | Mean S | Mean S in the second model | σ/τ (S/(m s)) |
| --- | --- | --- | --- | --- | --- | --- | --- | --- |
| 300 | 10¹⁷ | −0.130 | −651 | −652 | −640 | −649 | −595 | 3.90×10¹⁵ |
| 300 | 3×10¹⁷ | −0.101 | −557 | −557 | −545 | −554 | −501 | 1.17×10¹⁶ |
| 300 | 10¹⁸ | −0.070 | −453 | −454 | −442 | −451 | −398 | 3.90×10¹⁶ |
| 300 | 3×10¹⁸ | −0.040 | −360 | −360 | −348 | −357 | −305 | 1.17×10¹⁷ |
| 300 | 10¹⁹ | −0.005 | −260 | −260 | −247 | −257 | −208 | 3.88×10¹⁷ |
| 300 | 3×10¹⁹ | +0.034 | −175 | −176 | −160 | −172 | −129 | 1.15×10¹⁸ |
| 300 | 10²⁰ | +0.100 | −99 | −100 | −75 | −94 | −59 | 3.69×10¹⁸ |
| 300 | 3×10²⁰ | +0.206 | −52 | −50 | −7 | −45 | −31 | 9.64×10¹⁸ |
| 300 | 10²¹ | +0.474 | −18 | −23 | +7 | −19 | −19 | 2.60×10¹⁹ |
| 600 | 10¹⁷ | −0.316 | −745 | −745 | −707 | −737 | −687 | 3.64×10¹⁵ |
| 600 | 3×10¹⁷ | −0.259 | −650 | −650 | −613 | −642 | −592 | 1.09×10¹⁶ |
| 600 | 10¹⁸ | −0.197 | −547 | −547 | −509 | −539 | −489 | 3.64×10¹⁶ |
| 600 | 3×10¹⁸ | −0.139 | −453 | −452 | −414 | −444 | −395 | 1.09×10¹⁷ |
| 600 | 10¹⁹ | −0.074 | −350 | −350 | −311 | −342 | −293 | 3.62×10¹⁷ |
| 600 | 3×10¹⁹ | −0.010 | −259 | −259 | −218 | −250 | −204 | 1.08×10¹⁸ |
| 600 | 10²⁰ | +0.077 | −167 | −165 | −117 | −157 | −117 | 3.45×10¹⁸ |
| 600 | 3×10²⁰ | +0.197 | −95 | −92 | −31 | −85 | −64 | 9.29×10¹⁸ |
| 600 | 10²¹ | +0.473 | −36 | −43 | −1 | −38 | −32 | 2.61×10¹⁹ |
| 900 | 10¹⁷ | −0.524 | −797 | −796 | −741 | −786 | −742 | 3.39×10¹⁵ |
| 900 | 3×10¹⁷ | −0.439 | −702 | −701 | −646 | −692 | −647 | 1.02×10¹⁶ |
| 900 | 10¹⁸ | −0.345 | −598 | −597 | −542 | −588 | −544 | 3.39×10¹⁶ |
| 900 | 3×10¹⁸ | −0.259 | −504 | −503 | −448 | −493 | −449 | 1.02×10¹⁷ |
| 900 | 10¹⁹ | −0.164 | −401 | −400 | −344 | −390 | −347 | 3.37×10¹⁷ |
| 900 | 3×10¹⁹ | −0.073 | −308 | −307 | −249 | −297 | −255 | 1.00×10¹⁸ |
| 900 | 10²⁰ | +0.041 | −210 | −208 | −146 | −199 | −163 | 3.24×10¹⁸ |
| 900 | 3×10²⁰ | +0.181 | −127 | −127 | −56 | −119 | −95 | 8.98×10¹⁸ |
| 900 | 10²¹ | +0.470 | −55 | −60 | −30 | −57 | −42 | 2.62×10¹⁹ |

With four different tenths of the k-points left out of the fit, the mean S at 300 K and 10¹⁹ electrons per cm³ is −256.9, −256.5, −256.7 and −256.7.

### Limits

The error bar on a Seebeck coefficient from the bands alone is its largest change when a tenth of the k-points is left out of the fit. That covers the sampling alone, and not the functional or the model. Along [0 0 1] the holes' mass is over 3, so their motion that way would be by hopping, and band transport's values along it aren't to be believed. Spin–orbit coupling is left out of S1, though heavy elements make up much of a band edge in the run that relaxed the cell, so that side's mass is uncertain. No power factor is given. It would need the static permittivity and the elastic constants of this cell from DFT. The bands are taken as rigid, and as they are at 0 K. Whether the crystal can be doped so far, or survives these temperatures, isn't decided here.
